# Isotope shifts of the vibrations: Cs7K6Rb7Tl7N9, polymorph S159

The nominal charges in Cs7K6Rb7Tl7N9 are Cs +1, K +1, Rb +1, Tl +1 and N -3.

The modes are from r²SCAN+rVV10, in our DFT code. The log of the vibrations tells of the occupations.

Changing an isotope changes the masses and leaves the force constants alone, so the shifts show which atoms each line belongs to. The dynamical matrix was built again from the force constants that were calculated for the vibrations at Γ, with each of the elements below in turn given another mass, and modes were paired by the overlap of their eigenvectors. A star marks a pair whose squared overlap is under 0.7, where the new mass mixes neighbouring modes and the shift means little. The masses are physical constants.

| Element | Usual mass (amu) | Substituted mass (amu) |
| --- | --- | --- |
| N | 14.007 | 15.000 |
| K | 39.098 | 40.962 |
| Rb | 85.468 | 86.909 |

| cm⁻¹ | Symmetry | N's share (%), and shift with ¹⁵N (cm⁻¹) | K's share (%), and shift with ⁴¹K (cm⁻¹) | Rb's share (%), and shift with ⁸⁷Rb (cm⁻¹) |
| --- | --- | --- | --- | --- |
| 10.2 | A | 1, -0.01 | 4, -0.01 | 75, -0.06 |
| 11.7 | A | 1, 0.00 | 2, -0.01 | 75, -0.07 |
| 14.5 | A | 4, -0.02 | 8, -0.03 | 22, -0.03 |
| 16.7 | A | 4, -0.02 | 9, -0.04 | 39, -0.05 |
| 17.1 | A | 3, -0.02 | 23, -0.09 | 35, -0.05 |
| 20.7 | A | 3, -0.02 | 7, -0.04 | 26, -0.05 |
| 22.6 | A | 1, -0.01 | 15, -0.08 | 48, -0.09 |
| 23.3 | A | 5, -0.04 | 15, -0.08 | 46, -0.09 |
| 24.8 | A | 4, -0.03 | 8, -0.05 | 34, -0.07 |
| 25.6 | A | 1, -0.01 | 16, -0.10 | 45, -0.10 |
| 27.2 | A | 1, -0.01 | 12, -0.08 | 38, -0.09 |
| 28.0 | A | 1, -0.01 | 7, -0.04 | 77, -0.18 |
| 28.5 | A | 2, -0.02 | 6, -0.04 | 54, -0.13 |
| 28.9 | A | 1, -0.01 | 5, -0.04 | 50, -0.12 |
| 29.2 | A | 1, -0.01 | 8, -0.06 | 12, -0.03 |
| 30.2 | A | 0, -0.01 | 8, -0.06 | 62, -0.15 |
| 31.5 | A | 2, -0.02 | 5, -0.03 | 62, -0.17 |
| 32.3 | A | 6, -0.07 | 5, -0.04 | 24, -0.06 |
| 33.0 | A | 2, -0.02 | 7, -0.06 | 20, -0.06 |
| 33.3 | A | 2, -0.03 | 8, -0.07 | 24, -0.07 |
| 33.5 | A | 1, -0.01 | 9, -0.07 | 23, -0.06 |
| 34.4 | A | 3, -0.04 | 4, -0.03 | 24, -0.07 |
| 35.4 | A | 6, -0.07 | 4, -0.03 | 58, -0.17 |
| 35.9 | A | 3, -0.04 | 6, -0.05 | 19, -0.06 |
| 36.2 | A | 1, -0.01 | 9, -0.08 | 33, -0.10 |
| 37.6 | A | 0, -0.01 | 32, -0.29 | 25, -0.08 |
| 38.2 | A | 2, -0.03 | 4, -0.04 | 61, -0.19 |
| 39.4 | A | 2, -0.02 | 12, -0.10 | 13, -0.05 |
| 39.6 | A | 2, -0.02 | 5, -0.05 | 27, -0.08 |
| 41.0 | A | 3, -0.05 | 5, -0.06 | 24, -0.08 |
| 42.6 | A | 3, -0.05 | 6, -0.06 | 15, -0.05 |
| 44.0 | A | 1, -0.01 | 18, -0.28 | 9, -0.04 |
| 44.3 | A | 2, -0.04 | 30, -0.25 | 20, -0.07 |
| 45.1 | A | 2, -0.04 | 11, -0.11 | 24, -0.09 |
| 45.7 | A | 2, -0.03 | 12, -0.12 | 14, -0.05 |
| 46.4 | A | 2, -0.03 | 24, -0.23 | 16, -0.06 |
| 47.2 | A | 3, -0.05 | 7, -0.08 | 13, -0.05 |
| 47.7 | A | 3, -0.04 | 5, -0.05 | 31, -0.13 |
| 48.9 | A | 4, -0.07 | 7, -0.08 | 20, -0.08 |
| 49.5 | A | 1, -0.02 | 10, -0.12 | 22, -0.09 |
| 49.8 | A | 2, -0.03 | 13, -0.17 | 17, -0.07 |
| 51.1 | A | 3, -0.05 | 8, -0.12 | 50, -0.22 |
| 51.4 | A | 1, -0.03 | 11, -0.11 | 48, -0.21 |
| 52.6 | A | 2, -0.03 | 7, -0.09 | 46, -0.19 |
| 53.4 | A | 2, -0.04 | 9, -0.12 | 9, -0.04 |
| 53.8 | A | 2, -0.04 | 9, -0.12 | 41, -0.19 |
| 54.6 | A | 1, -0.02 | 5, -0.07 | 68, -0.31 |
| 56.2 | A | 2, -0.04 | 20, -0.30 | 16, -0.08 |
| 57.1 | A | 4, -0.08 | 6, -0.14* | 8, -0.04 |
| 57.4 | A | 3, -0.06 | 26, -0.32* | 27, -0.12 |
| 58.1 | A | 1, -0.03 | 36, -0.50 | 17, -0.08 |
| 60.0 | A | 1, -0.02 | 41, -0.55 | 11, -0.05 |
| 60.8 | A | 1, -0.03 | 26, -0.36 | 22, -0.11 |
| 61.6 | A | 0, -0.01 | 34, -0.44 | 17, -0.09 |
| 62.1 | A | 2, -0.04 | 33, -0.48 | 25, -0.12 |
| 64.0 | A | 0, -0.01 | 25, -0.42 | 7, -0.04 |
| 64.2 | A | 0, 0.00 | 22, -0.35 | 4, -0.02 |
| 65.9 | A | 2, -0.04 | 18, -0.27 | 11, -0.06 |
| 66.6 | A | 1, -0.02 | 54, -0.76 | 10, -0.06 |
| 68.4 | A | 2, -0.04 | 44, -0.73 | 13, -0.08 |
| 69.1 | A | 1, -0.04 | 22, -0.32 | 27, -0.16 |
| 70.7 | A | 1, -0.02 | 17, -0.36 | 33, -0.19 |
| 71.4 | A | 1, -0.03 | 29, -0.65* | 30, -0.18 |
| 72.0 | A | 0, -0.01 | 58, -0.70* | 13, -0.07 |
| 74.0 | A | 0, -0.01 | 57, -0.99 | 14, -0.08 |
| 76.3 | A | 0, -0.01 | 54, -0.94 | 7, -0.04 |
| 76.8 | A | 0, -0.01 | 29, -0.52 | 9, -0.05 |
| 78.6 | A | 1, -0.02 | 78, -1.38 | 4, -0.02 |
| 81.2 | A | 0, -0.02 | 70, -1.32 | 2, -0.01 |
| 83.2 | A | 12, -0.46 | 57, -1.13 | 10, -0.07 |
| 85.7 | A | 9, -0.40 | 40, -0.77 | 7, -0.05 |
| 86.3 | A | 8, -0.23 | 60, -1.15 | 4, -0.03 |
| 89.5 | A | 75, -2.08 | 8, -0.07* | 5, -0.04 |
| 90.3 | A | 1, -0.01 | 48, -1.10* | 2, -0.02 |
| 93.7 | A | 0, -0.01 | 27, -0.55 | 1, 0.00 |
| 95.6 | A | 2, -0.05 | 7, -0.15 | 0, 0.00 |
| 100.3 | A | 0, 0.00 | 47, -1.00 | 2, -0.02 |
| 108.2 | A | 89, -3.23 | 1, -0.02 | 4, -0.04 |
| 113.3 | A | 2, 0.03 | 87, -2.28 | 0, 0.00 |
| 114.5 | A | 89, -3.54 | 2, -0.02 | 1, -0.01 |
| 117.9 | A | 84, -3.34 | 1, -0.03 | 7, -0.07 |
| 122.8 | A | 0, 0.01 | 92, -2.60 | 0, 0.00 |
| 124.8 | A | 77, -3.27 | 16, -0.49 | 4, -0.04 |
| 131.3 | A | 85, -3.79 | 9, -0.27 | 3, -0.04 |
| 134.5 | A | 80, -3.52 | 12, -0.32 | 4, -0.05 |
| 138.7 | A | 92, -4.29 | 0, -0.01 | 4, -0.04 |
| 141.3 | A | 93, -4.43 | 0, -0.01 | 1, -0.01 |
| 147.5 | A | 93, -4.59 | 0, 0.00 | 5, -0.06 |
| 158.9 | A | 96, -5.16 | 0, -0.01 | 1, -0.01 |
| 166.3 | A | 96, -5.36 | 0, 0.00 | 0, -0.01 |
| 170.9 | A | 93, -5.32 | 0, 0.00 | 1, -0.01 |
| 173.2 | A | 94, -5.46 | 0, 0.00 | 0, 0.00 |
| 194.3 | A | 97, -6.37 | 0, 0.00 | 2, -0.03 |
| 195.4 | A | 90, -5.90 | 0, 0.00 | 7, -0.12 |
| 225.6 | A | 100, -7.57 | 0, 0.00 | 0, 0.00 |
| 269.3 | A | 100, -9.05 | 0, 0.00 | 0, 0.00 |
| 283.4 | A | 100, -9.51 | 0, 0.00 | 0, 0.00 |
| 342.7 | A | 100, -11.53 | 0, 0.00 | 0, 0.00 |
| 618.7 | A | 100, -20.83 | 0, 0.00 | 0, 0.00 |
| 633.6 | A | 100, -21.33 | 0, 0.00 | 0, 0.00 |
| 1358.3 | A | 100, -45.73 | 0, 0.00 | 0, 0.00 |
| 1730.4 | A | 100, -58.26 | 0, 0.00 | 0, 0.00 |
| 1796.6 | A | 100, -60.49 | 0, 0.00 | 0, 0.00 |
| 1885.2 | A | 100, -63.47 | 0, 0.00 | 0, 0.00 |
| 2106.9 | A | 100, -70.94 | 0, 0.00 | 0, 0.00 |

For a small change of mass, or a mode that the element dominates, and unless the mode mixes with a near one of its own symmetry, a shift is close to ω[√(1 − s(1 − m/m′)) − 1], where m and m′ are the two masses and s is the element's share of the kinetic energy. That is exact for a diatomic molecule, and for any mode to first order in the change of mass. For the mode at 2107 cm⁻¹ (A) with ¹⁵N that is 2106.9 × [√(1 − 1.000 × 0.0662) − 1] = -70.94 cm⁻¹, against -70.94 from the whole matrix. The shifts are harmonic, and leave out the change of volume and the disorder of a mixture of isotopes.

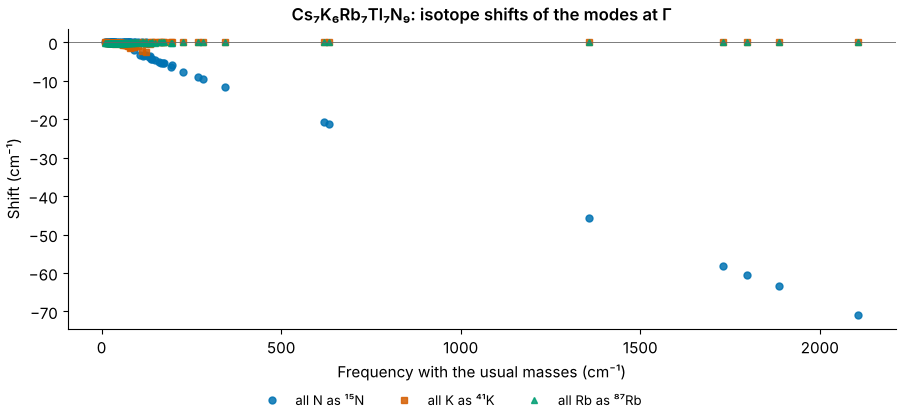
How far each real mode at Γ of polymorph S159 of Cs7K6Rb7Tl7N9 moves when all atoms of one element are given another isotope's mass.
